# The statistical mechanics of KH2Pb2AuO4

The nominal charges in KH2Pb2AuO4 are K +1, H +1, Pb +2, Au +1 and O -2. This works out the orderings within each of its polymorphs, which polymorph is lowest at each temperature, and whether it would split into other compounds. These energies come from a learned interatomic potential, not from DFT, and are for static structures at zero pressure. Heights are in meV per atom above the lowest state that the search found. A structure is given by its space group, its conventional cell in Å and degrees, and one atom of each site, with its Wyckoff position and fractional coordinates. Wave vectors and meshes refer to the primitive cell that was calculated, which isn't always the one printed. An atom's neighbours are those within 1.2 times the distance of its nearest, with each distance scaled by the two atoms' covalent radii, and any within the sum of those radii.

## Exchanges

The energy in eV to exchange two atoms and relax, from the cheapest to the dearest exchange tried:
In S1, in a cell of 40 atoms: H with K, 0.25 to 6.15; H with Au, 0.15 to 0.97; H with Pb, 1.64 to 2.85; K with Au, 1.41 to 1.87; K with Pb, 1.02 to 2.27; Au with Pb, 1.70 to 2.53.
In S2, in a cell of 40 atoms: H with K, 1.27 to 5.99; H with Au, 0.25 to 1.43; H with Pb, 1.34 to 2.85; K with Au, 1.40 to 1.84; K with Pb, 1.20 to 1.31; Au with Pb, 1.22 to 2.32.
In S9, in a cell of 40 atoms: H with K, 0.00 to 6.32; H with Au, 0.59 to 1.23; H with Pb, 1.12 to 3.25; K with Au, 1.08 to 2.61; K with Pb, 1.38 to 2.43; Au with Pb, 1.10 to 3.15.
In S2552, in a cell of 60 atoms: H with K, -0.53 to 2.88; H with Au, 0.06 to 1.04; H with Pb, -0.40 to 1.56; K with Au, -0.90 to 0.81; K with Pb, -0.36 to 0.70; Au with Pb, -0.23 to 2.00.

## Framework F1

Framework F1 was taken from state S1. In its cell of 40 atoms, K and Au share sites, which gives 70 arrangements. With the shared sites taken as alike it has space group Pc, and 2 symmetry operations map the cell on itself. Symmetry leaves 38 distinct ones, and all were relaxed. In 37 the atoms left the framework as they relaxed. Most random orderings don't keep this framework.

At 300 K, kT = 0.02585 eV. For F1, the 10 largest terms g exp(−ΔE/kT), with ΔE in eV for the cell of 40 atoms above its lowest ordering, and g the number of arrangements that an ordering stands for:
1 × exp(−0.0000/0.02585) = 1
2 × exp(−1.2959/0.02585) = 3.398e-22
2 × exp(−1.3500/0.02585) = 4.188e-23
2 × exp(−1.5756/0.02585) = 6.783e-27
2 × exp(−1.5861/0.02585) = 4.523e-27
2 × exp(−1.6896/0.02585) = 8.26e-29
2 × exp(−1.7362/0.02585) = 1.36e-29
2 × exp(−1.7438/0.02585) = 1.013e-29
2 × exp(−1.8655/0.02585) = 9.169e-32
2 × exp(−2.1174/0.02585) = 5.374e-36
The other 28 orderings add 0.
Z = 1, so F = −kT ln Z = 0.0000 eV for the cell, or 0.00 meV/atom. The mean ΔE is 0.0000 eV, so S = ln Z + ⟨ΔE⟩/kT = 0.000 + 0.000 = 0.000 k for the cell, against ln 70 = 4.248 k for a random arrangement.

At 900 K, kT = 0.07756 eV. For F1, the 10 largest terms g exp(−ΔE/kT), with ΔE in eV for the cell of 40 atoms above its lowest ordering, and g the number of arrangements that an ordering stands for:
1 × exp(−0.0000/0.07756) = 1
2 × exp(−1.2959/0.07756) = 1.108e-07
2 × exp(−1.3500/0.07756) = 5.513e-08
2 × exp(−1.5756/0.07756) = 3.005e-09
2 × exp(−1.5861/0.07756) = 2.625e-09
2 × exp(−1.6896/0.07756) = 6.913e-10
2 × exp(−1.7362/0.07756) = 3.789e-10
2 × exp(−1.7438/0.07756) = 3.435e-10
2 × exp(−1.8655/0.07756) = 7.158e-11
2 × exp(−2.1174/0.07756) = 2.78e-12
The other 28 orderings add 3.113e-13.
Z = 1, so F = −kT ln Z = 0.0000 eV for the cell, or 0.00 meV/atom. The mean ΔE is 0.0000 eV, so S = ln Z + ⟨ΔE⟩/kT = 0.000 + 0.000 = 0.000 k for the cell, against ln 70 = 4.248 k for a random arrangement.

For F1 against temperature: the mean energy and the free energy of the arrangements (meV/atom above the lowest state, without vibrations), their entropy and heat capacity (k per atom), the lowest ordering's share, and the Warren–Cowley parameters of nearest shared sites (K-Au), which are negative where unlike neighbours are commoner than by chance. Where the atoms' sizes differ much, that shell can miss the longer bonds, and since the parameters are normalised by the overall composition they can then pass their usual bounds. An ordering's symmetry copies count as arrangements here. A random arrangement's entropy is 0.106 k per atom.
100 K: E 0.0, F 0.0, S 0.000, C 0.000, lowest 100%, α -0.33
200 K: E 0.0, F 0.0, S 0.000, C 0.000, lowest 100%, α -0.33
300 K: E 0.0, F 0.0, S 0.000, C 0.000, lowest 100%, α -0.33
450 K: E 0.0, F 0.0, S 0.000, C 0.000, lowest 100%, α -0.33
600 K: E 0.0, F 0.0, S 0.000, C 0.000, lowest 100%, α -0.33
750 K: E 0.0, F 0.0, S 0.000, C 0.000, lowest 100%, α -0.33
900 K: E 0.0, F 0.0, S 0.000, C 0.000, lowest 100%, α -0.33
1050 K: E 0.0, F 0.0, S 0.000, C 0.000, lowest 100%, α -0.33
1200 K: E 0.0, F 0.0, S 0.000, C 0.000, lowest 100%, α -0.33
1500 K: E 0.0, F 0.0, S 0.000, C 0.001, lowest 100%, α -0.33
1800 K: E 0.0, F 0.0, S 0.000, C 0.002, lowest 100%, α -0.33

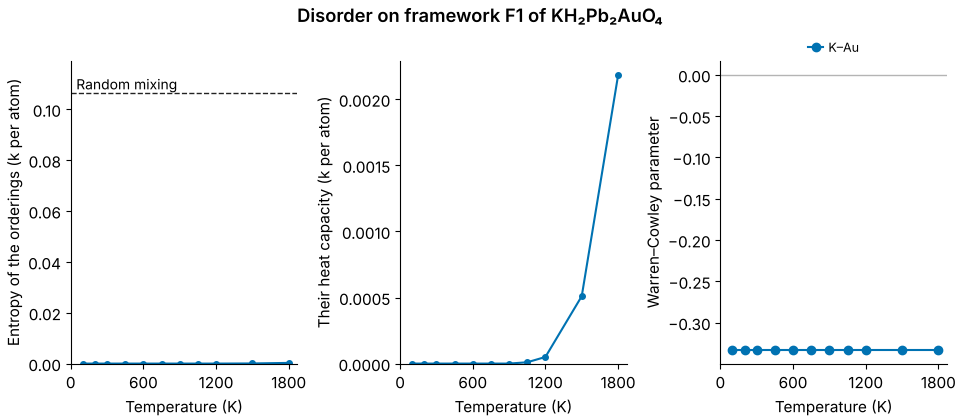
The orderings of framework F1 in equilibrium, without vibrations. Their entropy is 0.000 k per atom at 300 K and 0.000 at 900 K, against 0.106 for random mixing. A negative Warren–Cowley parameter means that unlike neighbours are commoner than by chance.

The lowest ordering of F1:
Pc; a 8.281, b 5.124, c 16.772, α 90.0, β 115.1, γ 90.0
K 2a 0.762 0.039 0.842
K 2a 0.740 0.538 0.659
H 2a 0.722 0.822 0.999
H 2a 0.665 0.032 0.612
H 2a 0.835 0.534 0.889
H 2a 0.764 0.676 0.496
Pb 2a 0.343 0.033 0.602
Pb 2a 0.079 0.024 0.722
Pb 2a 0.158 0.532 0.898
Pb 2a 0.420 0.524 0.778
Au 2a 0.422 0.040 0.932
Au 2a 0.076 0.549 0.568
O 2a 0.144 0.599 0.764
O 2a 0.156 0.097 0.864
O 2a 0.355 0.099 0.737
O 2a 0.344 0.597 0.636
O 2a 0.640 0.041 0.664
O 2a 0.813 0.498 0.997
O 2a 0.861 0.543 0.837
O 2a 0.686 0.999 0.504
K has 6 O at 2.68–3.15 Å; H has 1 O at 0.98 Å; Pb has 3 O at 2.21–2.31 Å; Au has 2 O at 2.01–2.03 Å.
Volume 16.11 Å³/atom. Energy 0.0 meV/atom.

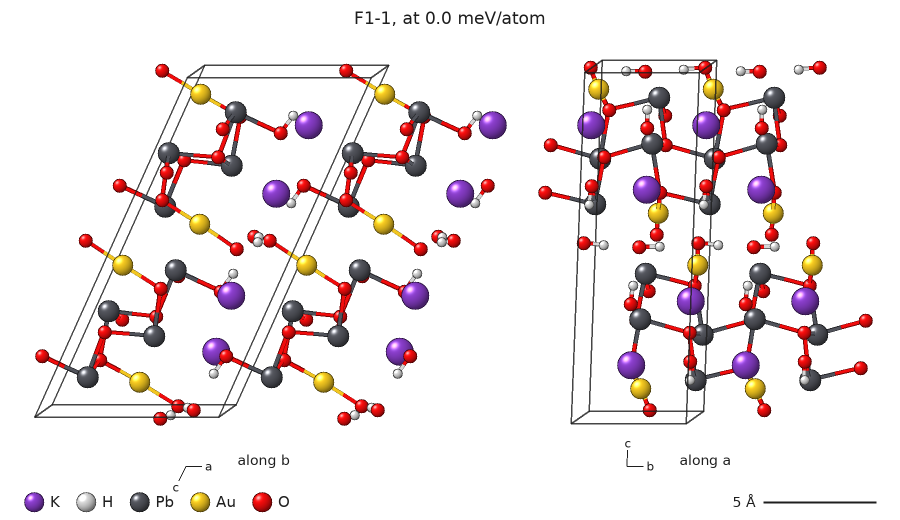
F1-1, at 0.0 meV/atom, seen along b (left) and along a (right), with its conventional cell outlined. The bonds of K are left out.

The special quasirandom structure of F1, relaxed:
P1; a 5.480, b 8.173, c 15.877, α 81.9, β 87.5, γ 74.5
K 0.452 0.614 0.389
K 0.058 0.871 0.570
K 0.904 0.500 0.643
K 0.368 0.168 0.884
H 0.337 0.275 0.032
H 0.989 0.741 0.423
H 0.812 0.661 0.485
H 0.279 0.125 0.138
H 0.533 0.848 0.499
H 0.922 0.438 0.842
H 0.780 0.258 0.009
H 0.439 0.522 0.580
Pb 0.046 0.311 0.393
Pb 0.894 0.732 0.237
Pb 0.376 0.819 0.087
Pb 0.566 0.385 0.207
Pb 0.031 0.704 0.889
Pb 0.908 0.123 0.751
Pb 0.430 0.184 0.589
Pb 0.521 0.792 0.744
Au 0.976 0.493 0.074
Au 0.201 0.989 0.289
Au 0.697 0.103 0.373
Au 0.584 0.544 0.937
O 0.312 0.650 0.204
O 0.789 0.725 0.106
O 0.845 0.469 0.282
O 0.414 0.317 0.340
O 0.031 0.927 0.399
O 0.618 0.296 0.981
O 0.375 0.022 0.175
O 0.973 0.624 0.449
O 0.550 0.064 0.720
O 0.042 0.171 0.623
O 0.105 0.851 0.761
O 0.587 0.786 0.882
O 0.052 0.488 0.815
O 0.573 0.737 0.534
O 0.399 0.441 0.625
O 0.168 0.261 0.047
K has 5 to 7 O at 2.60–3.14 Å (uncounted ones from 3.23); H has 1 O at 0.97–1.02 Å; Pb has 2 or 3 O at 2.15–2.35 Å; Au has 2 O at 2.01–2.05 Å.
Volume 16.96 Å³/atom. Energy +66.4 meV/atom.

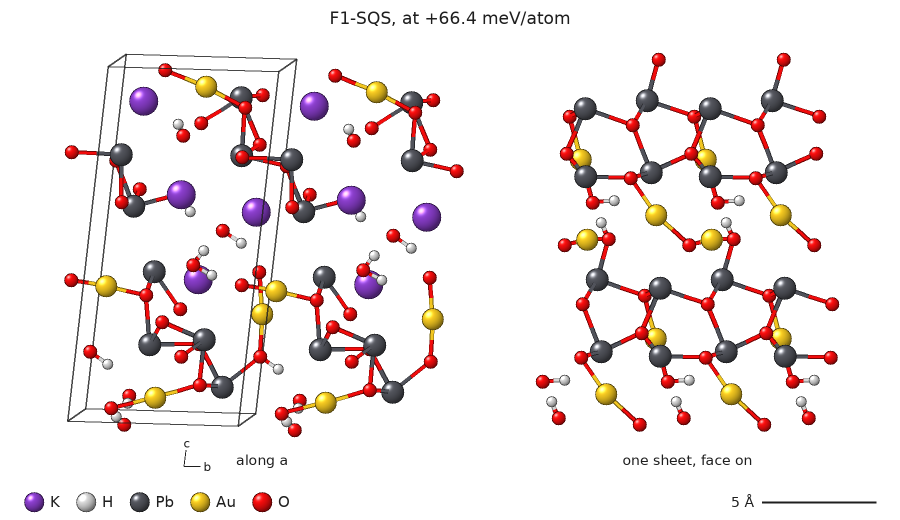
F1-SQS, at +66.4 meV/atom, seen along a (left) and as one sheet, face on (right), with its conventional cell outlined. The bonds of K are left out.

## Framework F2

Framework F2 was taken from state S2. In its cell of 40 atoms, K and Au share sites, which gives 70 arrangements. With the shared sites taken as alike it has space group P21, and 4 symmetry operations map the cell on itself. Symmetry leaves 20 distinct ones, and all were relaxed. In 11 the atoms left the framework as they relaxed.

At 300 K, kT = 0.02585 eV. For F2, the 10 largest terms g exp(−ΔE/kT), with ΔE in eV for the cell of 40 atoms above its lowest ordering, and g the number of arrangements that an ordering stands for:
1 × exp(−0.0000/0.02585) = 1
4 × exp(−1.4002/0.02585) = 1.202e-23
4 × exp(−1.7694/0.02585) = 7.553e-30
4 × exp(−1.8557/0.02585) = 2.679e-31
4 × exp(−1.8813/0.02585) = 9.953e-32
4 × exp(−2.2582/0.02585) = 4.634e-38
2 × exp(−2.3899/0.02585) = 1.42e-40
4 × exp(−2.5045/0.02585) = 3.378e-42
4 × exp(−2.5795/0.02585) = 1.857e-43
4 × exp(−2.6209/0.02585) = 3.743e-44
The other 10 orderings add 0.
Z = 1, so F = −kT ln Z = 0.0000 eV for the cell, or 0.00 meV/atom. The mean ΔE is 0.0000 eV, so S = ln Z + ⟨ΔE⟩/kT = 0.000 + 0.000 = 0.000 k for the cell, against ln 70 = 4.248 k for a random arrangement.

At 900 K, kT = 0.07756 eV. For F2, the 10 largest terms g exp(−ΔE/kT), with ΔE in eV for the cell of 40 atoms above its lowest ordering, and g the number of arrangements that an ordering stands for:
1 × exp(−0.0000/0.07756) = 1
4 × exp(−1.4002/0.07756) = 5.771e-08
4 × exp(−1.7694/0.07756) = 4.944e-10
4 × exp(−1.8557/0.07756) = 1.624e-10
4 × exp(−1.8813/0.07756) = 1.168e-10
4 × exp(−2.2582/0.07756) = 9.051e-13
2 × exp(−2.3899/0.07756) = 8.281e-14
4 × exp(−2.5045/0.07756) = 3.781e-14
4 × exp(−2.5795/0.07756) = 1.437e-14
4 × exp(−2.6209/0.07756) = 8.429e-15
The other 10 orderings add 2.22e-15.
Z = 1, so F = −kT ln Z = 0.0000 eV for the cell, or 0.00 meV/atom. The mean ΔE is 0.0000 eV, so S = ln Z + ⟨ΔE⟩/kT = 0.000 + 0.000 = 0.000 k for the cell, against ln 70 = 4.248 k for a random arrangement.

For F2 against temperature: the mean energy and the free energy of the arrangements (meV/atom above the lowest state, without vibrations), their entropy and heat capacity (k per atom), the lowest ordering's share, and the Warren–Cowley parameters of nearest shared sites (K-Au), which are negative where unlike neighbours are commoner than by chance. Where the atoms' sizes differ much, that shell can miss the longer bonds, and since the parameters are normalised by the overall composition they can then pass their usual bounds. An ordering's symmetry copies count as arrangements here. A random arrangement's entropy is 0.106 k per atom.
100 K: E +0.1, F +0.1, S 0.000, C 0.000, lowest 100%, α 0.00
200 K: E +0.1, F +0.1, S 0.000, C 0.000, lowest 100%, α 0.00
300 K: E +0.1, F +0.1, S 0.000, C 0.000, lowest 100%, α 0.00
450 K: E +0.1, F +0.1, S 0.000, C 0.000, lowest 100%, α 0.00
600 K: E +0.1, F +0.1, S 0.000, C 0.000, lowest 100%, α 0.00
750 K: E +0.1, F +0.1, S 0.000, C 0.000, lowest 100%, α 0.00
900 K: E +0.1, F +0.1, S 0.000, C 0.000, lowest 100%, α 0.00
1050 K: E +0.1, F +0.1, S 0.000, C 0.000, lowest 100%, α 0.00
1200 K: E +0.1, F +0.1, S 0.000, C 0.000, lowest 100%, α 0.00
1500 K: E +0.1, F +0.1, S 0.000, C 0.000, lowest 100%, α 0.00
1800 K: E +0.1, F +0.1, S 0.000, C 0.001, lowest 100%, α 0.00

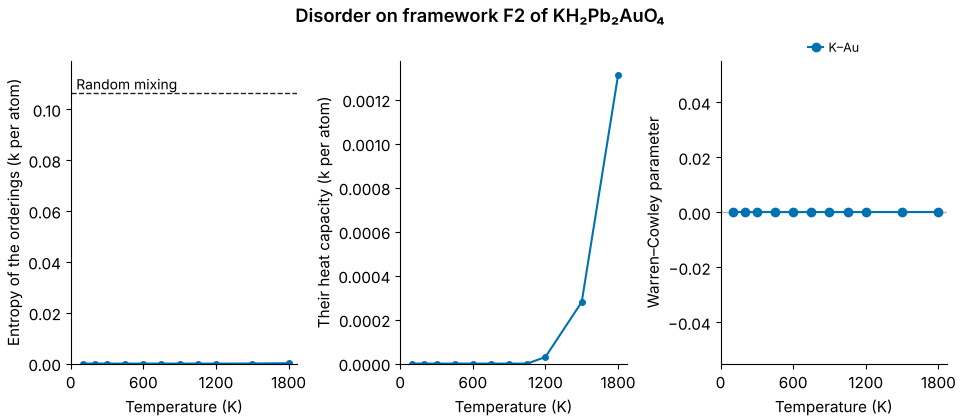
The orderings of framework F2 in equilibrium, without vibrations. Their entropy is 0.000 k per atom at 300 K and 0.000 at 900 K, against 0.106 for random mixing. A negative Warren–Cowley parameter means that unlike neighbours are commoner than by chance.

The lowest ordering of F2:
P1; a 5.142, b 8.230, c 8.393, α 64.8, β 90.0, γ 90.0
K 0.467 0.762 0.317
K 0.967 0.738 0.683
H 0.241 0.721 0.004
H 0.460 0.666 0.777
H 0.741 0.779 0.996
H 0.961 0.834 0.223
Pb 0.461 0.341 0.797
Pb 0.454 0.079 0.556
Pb 0.962 0.159 0.203
Pb 0.954 0.421 0.444
Au 0.466 0.424 0.138
Au 0.965 0.076 0.862
O 0.030 0.144 0.473
O 0.529 0.156 0.273
O 0.530 0.356 0.527
O 0.028 0.344 0.727
O 0.470 0.640 0.674
O 0.922 0.811 0.005
O 0.971 0.860 0.326
O 0.422 0.689 0.995
K has 6 O at 2.69–3.12 Å; H has 1 O at 0.98 Å; Pb has 3 O at 2.21–2.30 Å; Au has 2 O at 2.01–2.03 Å.
Volume 16.07 Å³/atom. Energy +0.1 meV/atom.

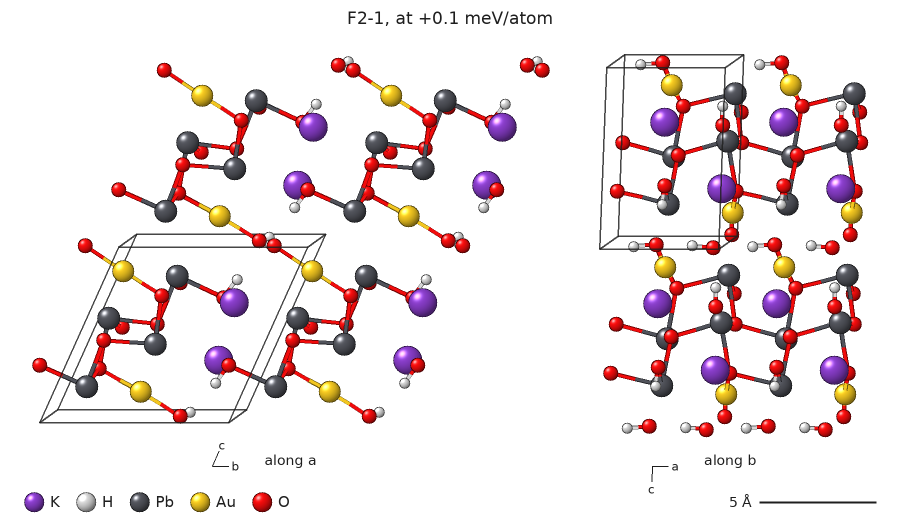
F2-1, at +0.1 meV/atom, seen along a (left) and along b (right), with its conventional cell outlined. The bonds of K are left out.

The special quasirandom structure of F2, relaxed:
P1; a 9.342, b 9.412, c 9.532, α 113.6, β 95.7, γ 115.2
K 0.840 0.852 0.523
K 0.338 0.595 0.777
K 0.909 0.328 0.494
K 0.691 0.502 0.792
H 0.042 0.281 0.723
H 0.145 0.712 0.631
H 0.996 0.579 0.773
H 0.795 0.853 0.821
H 0.989 0.772 0.720
H 0.250 0.229 0.670
H 0.059 0.095 0.803
H 0.828 0.339 0.855
Pb 0.201 0.544 0.346
Pb 0.444 0.498 0.076
Pb 0.804 0.470 0.165
Pb 0.513 0.425 0.415
Pb 0.186 0.028 0.363
Pb 0.455 0.042 0.073
Pb 0.775 0.938 0.125
Pb 0.524 0.935 0.372
Au 0.691 0.043 0.841
Au 0.132 0.141 0.080
Au 0.323 0.001 0.654
Au 0.130 0.640 0.051
O 0.512 0.795 0.114
O 0.712 0.629 0.114
O 0.460 0.623 0.343
O 0.251 0.766 0.288
O 0.262 0.753 0.624
O 0.018 0.007 0.840
O 0.683 0.818 0.831
O 0.952 0.647 0.646
O 0.543 0.343 0.175
O 0.720 0.159 0.192
O 0.431 0.110 0.324
O 0.237 0.271 0.325
O 0.354 0.227 0.651
O 0.000 0.499 0.816
O 0.726 0.284 0.881
O 0.063 0.198 0.641
K has 4 to 6 O at 2.57–3.09 Å; H has 1 O at 0.97–1.01 Å; Pb has 3 or 4 O at 2.18–2.63 Å (uncounted ones from 2.66); Au has 2 O at 1.99–2.05 Å.
Volume 16.42 Å³/atom. Energy +75.2 meV/atom.

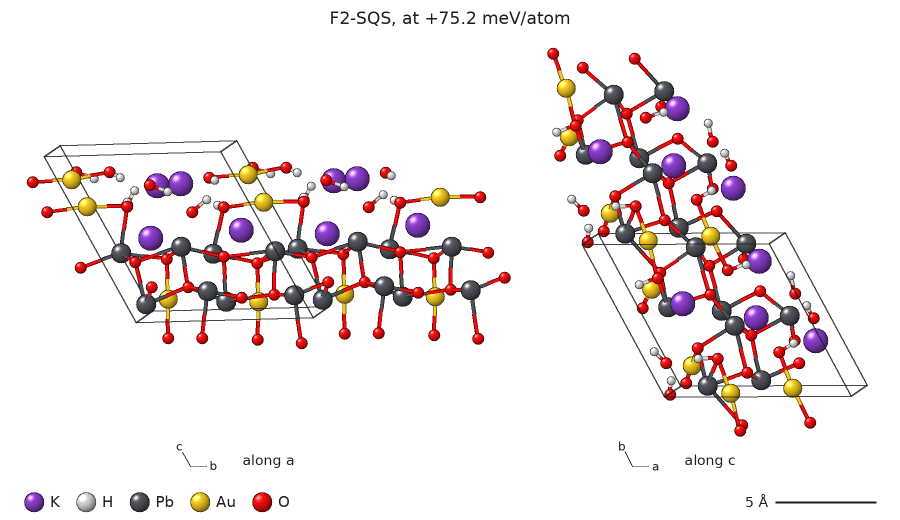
F2-SQS, at +75.2 meV/atom, seen along a (left) and along c (right), with its conventional cell outlined. The bonds of K are left out.

## Framework F3

Framework F3 was taken from state S9. In its cell of 40 atoms, K and Au share sites, which gives 70 arrangements. With the shared sites taken as alike it has space group P21, and 2 symmetry operations map the cell on itself. Symmetry leaves 38 distinct ones, and all were relaxed. In 18 the atoms left the framework as they relaxed.

At 300 K, kT = 0.02585 eV. For F3, the 10 largest terms g exp(−ΔE/kT), with ΔE in eV for the cell of 40 atoms above its lowest ordering, and g the number of arrangements that an ordering stands for:
1 × exp(−0.0000/0.02585) = 1
2 × exp(−1.0772/0.02585) = 1.603e-18
2 × exp(−1.2820/0.02585) = 5.813e-22
2 × exp(−1.2908/0.02585) = 4.142e-22
2 × exp(−1.4856/0.02585) = 2.208e-25
2 × exp(−1.6668/0.02585) = 1.992e-28
1 × exp(−1.8318/0.02585) = 1.69e-31
1 × exp(−1.8321/0.02585) = 1.669e-31
2 × exp(−1.9975/0.02585) = 5.548e-34
2 × exp(−2.0146/0.02585) = 2.861e-34
The other 28 orderings add 0.
Z = 1, so F = −kT ln Z = 0.0000 eV for the cell, or 0.00 meV/atom. The mean ΔE is 0.0000 eV, so S = ln Z + ⟨ΔE⟩/kT = 0.000 + 0.000 = 0.000 k for the cell, against ln 70 = 4.248 k for a random arrangement.

At 900 K, kT = 0.07756 eV. For F3, the 10 largest terms g exp(−ΔE/kT), with ΔE in eV for the cell of 40 atoms above its lowest ordering, and g the number of arrangements that an ordering stands for:
1 × exp(−0.0000/0.07756) = 1
2 × exp(−1.0772/0.07756) = 1.858e-06
2 × exp(−1.2820/0.07756) = 1.325e-07
2 × exp(−1.2908/0.07756) = 1.183e-07
2 × exp(−1.4856/0.07756) = 9.595e-09
2 × exp(−1.6668/0.07756) = 9.271e-10
1 × exp(−1.8318/0.07756) = 5.528e-11
1 × exp(−1.8321/0.07756) = 5.506e-11
2 × exp(−1.9975/0.07756) = 1.304e-11
2 × exp(−2.0146/0.07756) = 1.046e-11
The other 28 orderings add 1.909e-11.
Z = 1, so F = −kT ln Z = 0.0000 eV for the cell, or 0.00 meV/atom. The mean ΔE is 0.0000 eV, so S = ln Z + ⟨ΔE⟩/kT = 0.000 + 0.000 = 0.000 k for the cell, against ln 70 = 4.248 k for a random arrangement.

For F3 against temperature: the mean energy and the free energy of the arrangements (meV/atom above the lowest state, without vibrations), their entropy and heat capacity (k per atom), the lowest ordering's share, and the Warren–Cowley parameters of nearest shared sites (K-Au), which are negative where unlike neighbours are commoner than by chance. Where the atoms' sizes differ much, that shell can miss the longer bonds, and since the parameters are normalised by the overall composition they can then pass their usual bounds. An ordering's symmetry copies count as arrangements here. A random arrangement's entropy is 0.106 k per atom.
100 K: E +1.2, F +1.2, S 0.000, C 0.000, lowest 100%, α -0.50
200 K: E +1.2, F +1.2, S 0.000, C 0.000, lowest 100%, α -0.50
300 K: E +1.2, F +1.2, S 0.000, C 0.000, lowest 100%, α -0.50
450 K: E +1.2, F +1.2, S 0.000, C 0.000, lowest 100%, α -0.50
600 K: E +1.2, F +1.2, S 0.000, C 0.000, lowest 100%, α -0.50
750 K: E +1.2, F +1.2, S 0.000, C 0.000, lowest 100%, α -0.50
900 K: E +1.2, F +1.2, S 0.000, C 0.000, lowest 100%, α -0.50
1050 K: E +1.2, F +1.2, S 0.000, C 0.000, lowest 100%, α -0.50
1200 K: E +1.2, F +1.2, S 0.000, C 0.000, lowest 100%, α -0.50
1500 K: E +1.2, F +1.2, S 0.000, C 0.001, lowest 100%, α -0.50
1800 K: E +1.3, F +1.2, S 0.001, C 0.005, lowest 100%, α -0.50

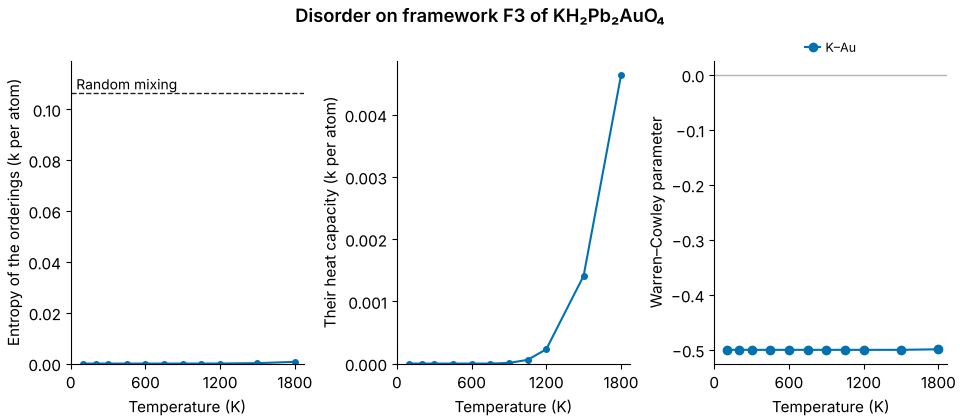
The orderings of framework F3 in equilibrium, without vibrations. Their entropy is 0.000 k per atom at 300 K and 0.000 at 900 K, against 0.106 for random mixing. A negative Warren–Cowley parameter means that unlike neighbours are commoner than by chance.

The lowest ordering of F3:
P21; a 8.827, b 4.773, c 15.298, α 90.0, β 92.6, γ 90.0
K 2a 0.610 0.553 0.639
K 2a 0.083 0.544 0.089
H 2a 0.816 0.662 0.766
H 2a 0.509 0.636 0.480
H 2a 0.232 0.654 0.248
H 2a 0.995 0.532 0.865
Pb 2a 0.737 0.506 0.371
Pb 2a 0.135 0.533 0.462
Pb 2a 0.283 0.542 0.845
Pb 2a 0.643 0.537 0.978
Au 2a 0.035 0.500 0.683
Au 2a 0.475 0.531 0.185
O 2a 0.108 0.006 0.510
O 2a 0.212 0.510 0.603
O 2a 0.543 0.455 0.459
O 2a 0.715 0.974 0.751
O 2a 0.604 0.066 0.020
O 2a 0.672 0.566 0.122
O 2a 0.067 0.546 0.915
O 2a 0.133 0.979 0.232
K has 4 or 5 O at 2.66–3.03 Å; H has 1 O at 0.98 Å; Pb has 3 or 4 O at 2.19–2.63 Å (uncounted ones from 2.63); Au has 2 O at 2.00–2.03 Å.
Volume 16.10 Å³/atom. Energy +1.2 meV/atom.

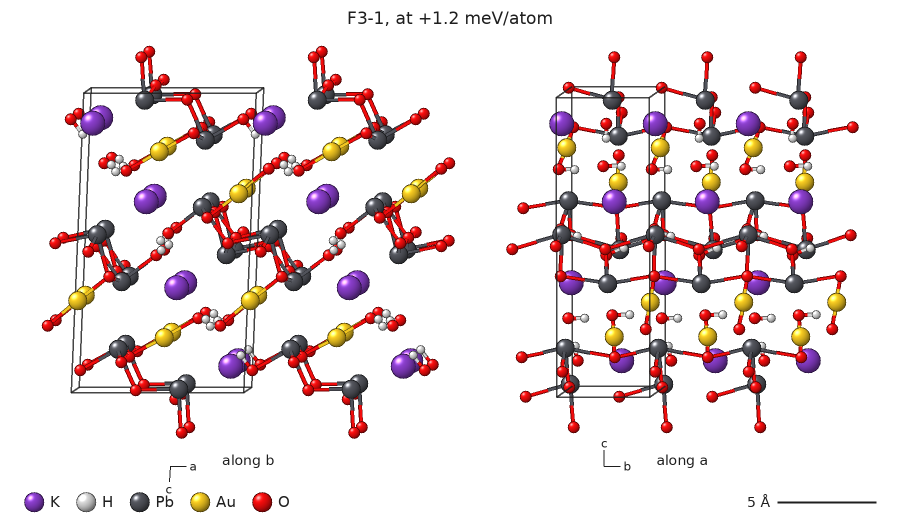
F3-1, at +1.2 meV/atom, seen along b (left) and along a (right), with its conventional cell outlined. The bonds of K are left out.

The special quasirandom structure of F3, relaxed:
P1; a 4.625, b 9.355, c 16.243, α 89.4, β 85.2, γ 86.8
K 0.559 0.351 0.354
K 0.741 0.346 0.137
K 0.333 0.975 0.927
K 0.272 0.601 0.803
H 0.035 0.845 0.767
H 0.892 0.525 0.512
H 0.473 0.174 0.234
H 0.432 0.504 0.510
H 0.088 0.227 0.247
H 0.903 0.035 0.846
H 0.621 0.798 0.746
H 0.414 0.908 0.109
Pb 0.086 0.741 0.409
Pb 0.043 0.141 0.467
Pb 0.518 0.292 0.612
Pb 0.527 0.896 0.554
Pb 0.825 0.308 0.829
Pb 0.751 0.635 0.981
Pb 0.196 0.647 0.146
Pb 0.281 0.335 0.990
Au 0.083 0.057 0.685
Au 0.908 0.656 0.638
Au 0.606 0.962 0.335
Au 0.933 0.000 0.166
O 0.531 0.123 0.512
O 0.994 0.206 0.599
O 0.049 0.914 0.499
O 0.578 0.808 0.421
O 0.051 0.589 0.524
O 0.764 0.720 0.753
O 0.600 0.437 0.501
O 0.245 0.287 0.230
O 0.260 0.573 0.016
O 0.727 0.630 0.113
O 0.792 0.401 0.963
O 0.327 0.342 0.861
O 0.824 0.098 0.891
O 0.668 0.116 0.247
O 0.227 0.885 0.092
O 0.185 0.913 0.773
K has 3 to 5 O at 2.55–2.96 Å; H has 1 O at 0.96–1.06 Å; Pb has 4 O at 2.09–2.62 Å; Au has 2 O at 2.00–2.03 Å.
Volume 17.48 Å³/atom. Energy +68.9 meV/atom.

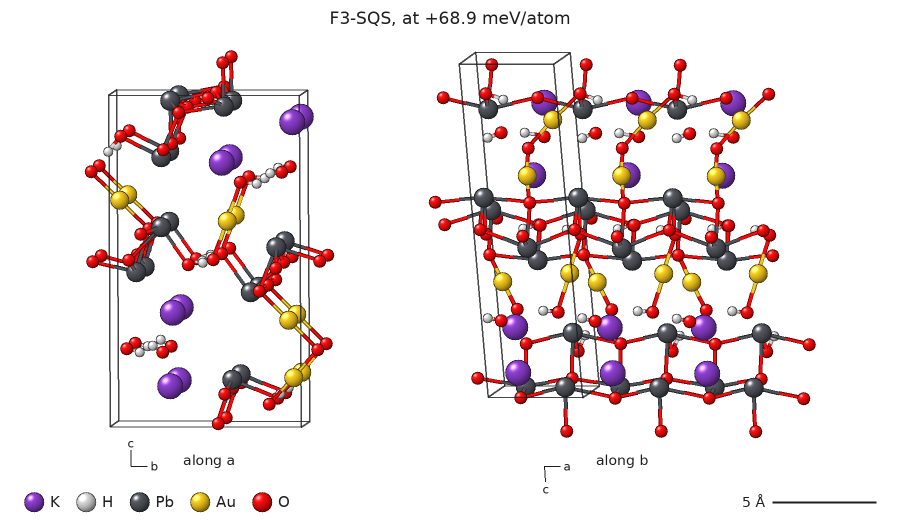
F3-SQS, at +68.9 meV/atom, seen along a (left) and along b (right), with its conventional cell outlined. The bonds of K are left out.

## Competing phases

254 phases of these elements were relaxed in the same potential. They are known or predicted structures, some with an element swapped. The lowest mixture of them with the composition KH2Pb2AuO4, by shares of the atoms, with formation energies in eV per atom:
0.2667 of PbO (Pbcm), -1.1019
0.1333 of KPbO2 (P-1), -1.3221
0.5000 of K2H6PbO6 (R-3), -1.2751
0.1000 of Au (Fm-3m), 0.0000
The mixture's formation energy is -1.1076 and that of the lowest state of KH2Pb2AuO4 is -1.0211 eV per atom, so the crystal lies 86.5 meV/atom above the mixture at 0 K, without zero-point energy. At 0 K in this potential, KH2Pb2AuO4 is unstable against decomposition into PbO, KPbO2, K2H6PbO6 and Au. A competing phase that the list lacks would raise that height.

Other phases, with the space group that each started in, its formation energy in eV per atom and its height in meV per atom above that mixture's plane, which isn't unique, as the mixture has fewer phases than elements:
K2Pb3O7 (Pnma) -1.203, 0
K2Pb4O7 (P-1) -1.216, +1
KH3O2 (P21/c) -1.341, +1
PbO (Pbcm) -1.099, +3
PbO (Pca21) -1.099, +3
KH3O2 (Cmc21) -1.338, +4
Au (P63/mmc) 0.009, +8
Au (Cmcm) 0.009, +8
KOH (P21/c) -1.477, +11
KOH (Cmc21) -1.477, +11
KOH (P21) -1.477, +11
Pb3O4 (P42/mbc) -1.050, +12
Pb3O4 (Pbam) -1.050, +12
K2PbO3 (P63/mcm) -1.381, +14
KH3O2 (P-1) -1.324, +17
KH5O3 (C2) -1.262, +30
K2PbO3 (Pnma) -1.363, +32
K2PbO3 (Cmc21) -1.361, +34
Pb3O4 (Pbam) -1.021, +42
H2Pb3O4 (P-421c) -1.090, +43
Pb2O3 (P21/c) -1.003, +44
K2Pb2O3 (I213) -1.347, +46
Pb5O6 (P21/c) -1.023, +54
KH9O5 (P21/c) -1.198, +55
KH3O2 (Amm2) -1.282, +59
Pb2O3 (P21/m) -0.981, +66
KPb4O8 (Cm) -1.016, +91
K4Pb3O8 (R-3m) -1.223, +95
KPb6O12 (I4/m) -0.979, +97
K2Pb2O3 (R-3m) -1.294, +99
H2O (Cmc21) -1.089, +105
H2O (P63cm) -1.089, +106
H2O (R-3) -1.087, +107
H2O (P41212) -1.086, +109
K4PbO4 (P-1) -1.413, +111
PbO2 (Pbcn) -0.898, +112
PbO2 (P42/mnm) -0.896, +114
KAuO2 (Pmmm) -0.850, +128
Pb3O5 (Cmce) -0.904, +129
KPb2O4 (Fd-3m) -1.059, +130
K2PbO2 (P-1) -1.371, +138
KAuO2 (C2/m) -0.839, +139
KAuO2 (Cmcm) -0.837, +141
KAuO (I4/mmm) -0.860, +168
K4PbO4 (Cmcm) -1.349, +175
KAu12 (I4/mmm) 0.012, +186
PbAuO2 (P-1) -0.570, +188
K3AuO3 (P21/c) -1.126, +196
PbAu2O4 (I41/a) -0.463, +206
K6Pb2O5 (P-1) -1.363, +209
K3AuO3 (P42/mnm) -1.112, +210
PbAu2O2 (C2/c) -0.382, +224
K3Au2O4 (Cmcm) -0.880, +240
KAu5 (P6/mmm) -0.120, +256
K2AuO2 (I4/mmm) -0.976, +258
K4PbO3 (Pbca) -1.349, +262
K6PbO5 (Cmcm) -1.313, +275
K3AuO2 (P41212) -1.119, +286
KPbAu10 (Pmmm) -0.012, +290
K3AuO2 (P42/mnm) -1.101, +303
K5AuO4 (P4/n) -1.147, +313
PbAu5 (P6/mmm) 0.086, +315
K4AuO4 (I4/m) -1.052, +319
KO (Cmce) -1.216, +326
KO (Immm) -1.215, +327
KO (P-62m) -1.196, +346
K2Au7 (R-3m) -0.139, +363
KAu2O4 (I41/a) -0.431, +364
Pb2Au7 (R-3m) 0.060, +366
HAuO2 (P-1) -0.387, +372
PbAu3O6 (C2/m) -0.260, +374
KPb2Au9 (R-3m) -0.041, +376
HAuO2 (Pmn21) -0.370, +388
PbAu3 (C2/m) 0.047, +391
PbAu4 (I4/mmm) 0.118, +393
KO2 (Immm) -0.906, +398
K2O3 (I-43d) -0.999, +400
KO2 (C2/m) -0.903, +401
KO2 (I4/mmm) -0.903, +401
KO2 (P21/c) -0.894, +410
KAu3 (R-3m) -0.145, +420
AuO (C2/c) 0.049, +462
AuO (P21/c) 0.049, +462
PbAu2 (Pbcn) 0.009, +468
PbAu2 (Fd-3m) 0.009, +468
Au2O3 (Fdd2) -0.025, +471
AuO (I41/a) 0.075, +489
Au3O4 (P21/c) 0.062, +534
K3Au7 (Cmmm) -0.127, +551
KO3 (I4/mcm) -0.628, +557
K5Au3O2 (Pbam) -0.734, +560
KAu2 (P63/mmc) -0.182, +571
KO3 (Imm2) -0.613, +572
KAu2 (Fd-3m) -0.178, +574
Pb2Au3 (Fdd2) 0.041, +592
K2O (Fm-3m) -1.182, +599
K2O (Pbca) -1.182, +599
K2O (Immm) -1.182, +599
KO4 (Immm) -0.486, +627
Pb3Au4 (Cmcm) 0.044, +634
Pb6Au7 (R-3m) 0.012, +648
K2O9 (P21/c) -0.427, +660
Pb5Au6 (Cmmm) 0.049, +674
KPb2Au4 (I4/mcm) -0.033, +683
K7Au5O2 (Immm) -0.554, +693
PbAu (Cm) 0.008, +696
K3PbAu5 (Imma) -0.207, +699
PbAu (P63/mmc) 0.027, +715
K2Au3 (Cmce) -0.183, +720
K2Au3 (Immm) -0.181, +722
KO8 (P1) -0.234, +753
K3AuO (Pm-3m) -0.752, +768
KO8 (Cm) -0.214, +772
K5AuO2 (Cmcm) -0.844, +774
KO8 (C2) -0.200, +786
K8Au2O3 (C2/m) -0.794, +786
K2PbAu3 (Pmma) -0.194, +788
K10Au4O3 (I4/mmm) -0.672, +802
K4Pb2Au7 (R-3m) -0.101, +805
KPb3Au3 (Pmmn) -0.100, +812
Pb5Au4 (C2/m) 0.047, +812
Pb4Au3 (C2/m) 0.029, +816
K7Au3O2 (I4/mmm) -0.638, +816
K3Au4 (Cmcm) -0.146, +821
O2 (C2/m) 0.000, +827
O2 (P41212) 0.000, +827
K3AuO (P63/mmc) -0.684, +836
K12Au3O4 (Im-3m) -0.760, +840
Pb3Au2 (P63/mmc) 0.024, +850
K4Au2O (I4/mmm) -0.555, +853
KPb2Au2 (C2/m) -0.139, +863
KPb4Au4 (P42/n) 0.000, +863
KPb6Au4 (Fddd) -0.079, +877
KPb2Au2 (P21/m) -0.122, +880
Pb7Au5 (C2/m) 0.087, +890
Pb2Au (I4/mcm) -0.020, +898
Pb5Au3 (Pbam) 0.047, +908
K6Au4O (P4/mnc) -0.384, +922
K6AuO2 (C2/m) -0.755, +933
K2Pb12Au7 (P-6) -0.054, +948
K3Pb4Au4 (Immm) -0.159, +957
Pb2Au (Pbca) 0.041, +958
K7Au2O2 (C2/m) -0.619, +968
K8Au6O (R-3) -0.289, +970
KPb6Au3 (P21/m) -0.074, +978
KAu (P63/mmc) -0.145, +984
KAu (Cmcm) -0.133, +996
Pb5Au2 (C2/c) 0.029, +1012
KAu (Pm-3m) -0.113, +1016
Pb3Au (I-42m) -0.011, +1022
KPbAu (Pnma) -0.182, +1030
K9Au3O2 (P-3m1) -0.537, +1032
K14Au6O3 (P3) -0.442, +1040
K3O (P-1) -0.850, +1050
KPb2Au (Cmcm) -0.196, +1057
K7Au4O (C2/m) -0.328, +1058
KHAu (C2/m) -0.144, +1068
K6Au3O (R-3) -0.367, +1071
K3O (P63/mcm) -0.826, +1074
KH2Au (Cmc21) -0.164, +1090
Pb4Au (P4/nbm) -0.007, +1094
KH2Au (R-3m) -0.152, +1102
Pb4Au (Ccce) 0.013, +1114
K5Au4 (P21/c) -0.130, +1124
K6Au5 (Immm) -0.105, +1126
K5Au4 (C2/m) -0.126, +1128
K12Au5O2 (C2/m) -0.383, +1130
KH3Au (I4/mmm) -0.121, +1158
Pb5Au (P4/mmm) 0.019, +1166
K12Au7O (R-3) -0.224, +1172
K7Au3O (Cmcm) -0.339, +1172
K4Au3 (P-3) -0.108, +1182
Pb13Au2 (P-1) 0.028, +1221
K5AuO (C2/c) -0.503, +1228
K3Au2 (C2/c) -0.126, +1228
K3Au2 (Immm) -0.117, +1238
K7Au5 (I4mm) -0.076, +1241
K12Au6O (R-3) -0.208, +1262
Pb8Au (I4/mmm) 0.048, +1271
K2H3Au (C2/c) -0.167, +1275
K3Pb4Au (Pmmn) -0.256, +1279
K8Au3O (C222) -0.292, +1282
K5Au3 (P4/ncc) -0.113, +1298
K2H5Au (I4mm) -0.125, +1301
K3H4Au (Pmmn) -0.188, +1348
K6AuO (C2/m) -0.427, +1369
K9O2 (P21/m) -0.622, +1375
K8Au2O (C2/m) -0.341, +1376
Pb (Fm-3m) 0.000, +1377
H2 (Cmce) 0.000, +1379
H2 (I4/mmm) 0.001, +1379
H2 (P63/mmc) 0.003, +1381
Pb (P63/mmc) 0.005, +1381
H2 (I4/mmm) 0.003, +1382
K7Au4 (P-6m2) -0.054, +1383
Pb (P63/mmc) 0.009, +1385
K2Au (C2/m) -0.088, +1417
K5Pb24 (I-43m) -0.110, +1419
KPb12 (I4/mmm) -0.008, +1437
K2Au (I4/mcm) -0.061, +1444
K2Pb17 (R-3m) -0.025, +1444
K3Pb11 (Immm) -0.121, +1444
KPb4 (I4/m) -0.106, +1447
KPb2 (P63/mmc) -0.211, +1459
KPb3 (P63/mmc) -0.137, +1460
KPb3 (R-3m) -0.131, +1466
K4Pb9 (P21/m) -0.179, +1469
K12PbAu5 (Immm) -0.109, +1472
KPb2 (Imma) -0.190, +1480
KPb3 (Pm-3m) -0.087, +1510
KPb (I41/acd) -0.294, +1524
K7Au3 (P63mc) -0.046, +1534
K6PbAu2 (Immm) -0.118, +1540
KH2 (C2/m) -0.128, +1544
K5Au2 (C2/c) -0.060, +1553
KH (Fm-3m) -0.260, +1558
K6O (P63/m) -0.488, +1565
K4PbAu (F-43m) -0.119, +1616
K8Au3 (Pm-3m) -0.025, +1616
KH (Pm-3m) -0.195, +1623
K13O2 (P-1) -0.443, +1623
K3Au (Cmcm) -0.053, +1640
K7O (P-6m2) -0.414, +1664
K6H5 (C2/m) -0.172, +1686
K4Au (Ibam) -0.027, +1779
K9Au2 (P21/c) -0.017, +1830
K2Pb (Fd-3m) -0.133, +1831
K5Au (Pmma) -0.017, +1864
K5Pb2 (R-3m) -0.116, +1889
K8Pb3 (R-3m) -0.119, +1898
K3Pb (Fm-3m) -0.104, +1933
K13Au2 (P-1) -0.005, +1951
K15Pb4 (I-43d) -0.106, +1966
K7Pb2 (P-3m1) -0.080, +1981
K14PbAu (Amm2) -0.022, +2040
K13Pb2 (P-1) -0.047, +2093
K (Fm-3m) 0.000, +2257
K (R-3m) 0.001, +2259
K (P63/mmc) 0.001, +2259
K (Im-3m) 0.003, +2260

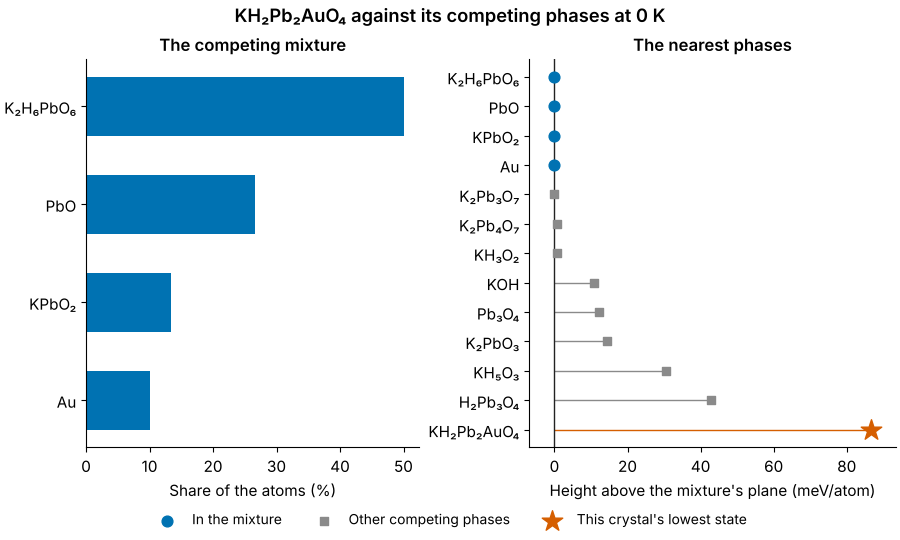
At 0 K the lowest state of KH2Pb2AuO4 lies 86.5 meV/atom above the lowest mixture of the competing phases that were tried, which by shares of the atoms is 50% K2H6PbO6, 27% PbO, 13% KPbO2 and 10% Au. On the right, the lowest form of each nearby phase is set against a plane through the mixture's energies. With fewer phases than elements that plane isn't unique, so the other phases' heights depend on its choice.

## The polymorphs against temperature

A polymorph is one ordered structure, or one framework with all its orderings, and states of nearly the same structure count as one. Its free energy is its static energy, with the free energy of its own orderings if it has any, plus harmonic vibrations, which for a framework are interpolated between those of up to three orderings. The symmetry copies of a framework's lowest ordering don't count as entropy in it. Polymorphs don't mix: at each temperature the crystal takes the one of lowest free energy. The harmonic estimate flatters floppy frameworks, above all when hot, and knows nothing of melting. Orderings are worked out for only a few frameworks at most, so any other polymorph has no entropy of mixing, and its free energy is an upper bound.

The polymorphs in order of free energy at 300 K, with the space group (at a tolerance of its own, so it can differ from the other tables') and the volume in Å³/atom of the lowest state, and the energy in meV per atom above the products: static, and then the free energy at 100, 300, 600 and 900 K:
F2, P21, 16.07: +86.6; +85.3, +80.8, +82.4, +122.3 (orderings of one framework)
F1, Pc, 16.11: +86.5; +85.6, +81.5, +83.8, +124.4 (orderings of one framework)
F3, P21, 16.10: +87.7; +86.5, +81.8, +83.2, +122.9 (orderings of one framework)
S127, P21, 16.74: +96.3; +88.6, +82.5, +79.2, +113.0 (soft modes, so its free energy is rough)
S28, P21, 16.47: +91.9; +88.4, +83.4, +83.5, +121.4
S25, P1, 15.93: +91.3; +88.9, +83.5, +83.4, +121.4
S14, P1, 16.09: +89.2; +87.8, +83.9, +86.5, +127.3
S80, P1, 16.51: +94.2; +89.7, +84.0, +82.8, +119.2
S77, P21, 16.27: +93.9; +89.5, +84.1, +83.0, +119.6 (its lowest state is S73)
S43, P21, 16.39: +93.0; +88.9, +84.1, +84.2, +122.1
S33, P1, 16.48: +92.4; +89.0, +84.3, +85.0, +123.5
S15, P1, 16.09: +89.3; +88.1, +84.3, +87.0, +128.0
S197, P1, 16.79: +99.3; +91.2, +84.8, +80.9, +114.1 (soft modes, so its free energy is rough)
S135, P-1, 16.49: +96.8; +90.6, +84.8, +82.7, +117.9 (soft modes, so its free energy is rough)
S167, P1, 16.53: +98.1; +91.4, +85.3, +82.6, +117.1 (soft modes, so its free energy is rough)
S161, P1, 16.42: +97.9; +91.5, +85.4, +82.8, +117.5 (soft modes, so its free energy is rough)
S18, P1, 16.10: +90.7; +89.5, +85.7, +88.5, +129.5
S241, P1, 16.68: +100.2; +92.1, +85.7, +82.0, +115.4 (soft modes, so its free energy is rough)
S72, P-1, 16.18: +93.8; +90.0, +85.8, +86.7, +125.3
S228, P1, 16.76: +99.9; +92.2, +85.8, +82.2, +115.8 (soft modes, so its free energy is rough)
S22, P1, 16.10: +91.1; +89.8, +86.1, +89.0, +130.1
S245, P1, 17.12: +100.3; +92.7, +86.2, +82.6, +116.1 (soft modes, so its free energy is rough)
S217, P1, 16.83: +99.4; +93.2, +86.3, +82.7, +116.4 (its lowest state is S203; soft modes, so its free energy is rough)
S227, P1, 16.73: +99.5; +93.1, +86.4, +82.6, +116.3 (its lowest state is S211; soft modes, so its free energy is rough)
S249, P1, 17.20: +100.3; +92.9, +86.6, +83.2, +116.9 (soft modes, so its free energy is rough)
S276, P21, 16.64: +101.0; +93.0, +86.7, +83.0, +116.4 (soft modes, so its free energy is rough)
S283, P1, 16.35: +101.1; +93.3, +87.0, +83.4, +117.0 (soft modes, so its free energy is rough)
S306, P1, 17.20: +101.9; +94.1, +87.3, +83.1, +116.0 (soft modes, so its free energy is rough)
S311, C2/c, 15.69: +102.0; +96.2, +92.2, +92.5, +130.2

Would KH2Pb2AuO4 split into other compounds? At each temperature in K, its lowest polymorph, that polymorph's free energy in meV per atom above the products', so that it splits where this is positive, and the reaction:
0 (static): S1, +86.5; 3 KH2Pb2AuO4 → 4 PbO + KPbO2 + K2H6PbO6 + 3 Au
100: F2, +85.3; 3 KH2Pb2AuO4 → 4 PbO + KPbO2 + K2H6PbO6 + 3 Au
200: F2, +83.0; 6 KH2Pb2AuO4 → 7 PbO + 2 KH3O2 + K2H6PbO6 + 6 Au + K2Pb4O7
300: F2, +80.8; 6 KH2Pb2AuO4 → 7 PbO + 2 KH3O2 + K2H6PbO6 + 6 Au + K2Pb4O7
450: S127, +77.1; 6 KH2Pb2AuO4 → 2 KH3O2 + K2H6PbO6 + 6 Au + K2Pb4O7 + 7 PbO
600: S127, +79.2; KH2Pb2AuO4 → KPbO2 + Au + PbO + H2O (gas)
750: S127, +96.4; KH2Pb2AuO4 → KPbO2 + Au + PbO + H2O (gas)
900: S127, +113.0; KH2Pb2AuO4 → KPbO2 + Au + PbO + H2O (gas)

In this potential, at 100 K KH2Pb2AuO4 is unstable, and would split into Au, K2H6PbO6, KPbO2 and PbO; at 200, 300 and 450 K it is unstable, and would split into Au, K2H6PbO6, K2Pb4O7, KH3O2 and PbO; at 600, 750 and 900 K it is unstable, and would split into Au, KPbO2, PbO and H2O gas. The products are the lowest mixture of the competing phases at each temperature, as ordered harmonic solids or ideal gases at 1 bar. There are no liquids, so a temperature at which a gas appears is rough. They form no solid solutions, which flatters a hot crystal. Nothing here says how fast it would split. PbO had over 1% of imaginary modes in a small supercell, which were counted as real, so the products' free energy is rough.

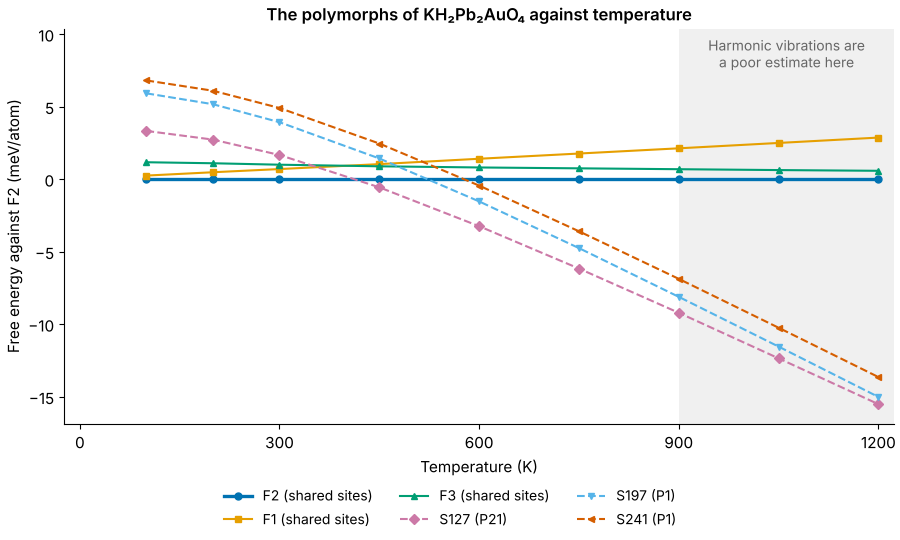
The free energies of the 6 polymorphs that come nearest to the lowest at some temperature up to 900 K, each with harmonic vibrations and any orderings of its own. The lowest is F2 from 100 to 300 K and S127 from 450 to 900 K. The next is F1 at 300 K, 0.7 meV/atom higher, and S197 at 900 K, 1.1 meV/atom higher. Dashed lines are rough: S127, S197 and S241 owe much to soft modes, where the harmonic estimate is poor.

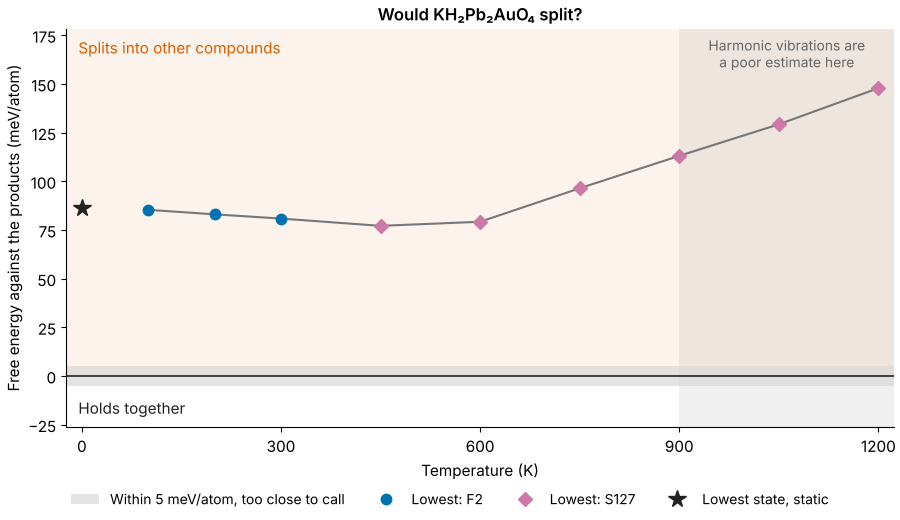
The free energy of the lowest polymorph against the lowest products at each temperature, in the learned potential with harmonic vibrations on both sides. It lies at +80.8 meV/atom at 300 K and +113.0 at 900 K. S127 owes much to soft modes, where the harmonic estimate is poor. The products are Au, K2H6PbO6, K2Pb4O7, KH3O2 and PbO at 300 K, and Au, KPbO2, PbO and H2O gas at 900 K. By 1200 K they are Au, K2Pb2O3, PbO, H2O gas and O2 gas. They form no solid solutions, and nothing is allowed to melt.
